# The statistical mechanics of KRbV3AgO9

The nominal charges in KRbV3AgO9 are K +1, Rb +1, V +5, Ag +1 and O -2. This works out the orderings within each of its polymorphs, which polymorph is lowest at each temperature, and whether it would split into other compounds. These energies come from a learned interatomic potential, not from DFT, and are for static structures at zero pressure. Heights are in meV per atom above the lowest state that the search found. A structure is given by its space group, its conventional cell in Å and degrees, and one atom of each site, with its Wyckoff position and fractional coordinates. Wave vectors and meshes refer to the primitive cell that was calculated, which isn't always the one printed. An atom's neighbours are those within 1.2 times the distance of its nearest, with each distance scaled by the two atoms' covalent radii, and any within the sum of those radii.

## Exchanges

The energy in eV to exchange two atoms and relax, from the cheapest to the dearest exchange tried:
In S1, in a cell of 60 atoms: K with V, 4.32 to 6.12; K with Rb, 0.07 to 0.22; K with Ag, 0.09 to 0.57; V with Rb, 3.40 to 8.66; V with Ag, 3.38 to 6.27; Rb with Ag, 0.73 to 0.91.
In S238, in a cell of 60 atoms: K with V, 1.85 to 8.71; K with Rb, 0.01 to 0.14; K with Ag, 0.13 to 0.34; V with Rb, 1.79 to 9.15; V with Ag, 1.54 to 8.55; Rb with Ag, 0.14 to 0.32.
In S284, in a cell of 60 atoms: K with V, 1.36 to 7.90; K with Rb, 0.04 to 0.20; K with Ag, 0.03 to 0.56; V with Rb, 4.81 to 9.01; V with Ag, 2.65 to 7.28; Rb with Ag, 0.38 to 0.75.
In S2043, in a cell of 60 atoms: K with V, 3.20 to 7.56; K with Rb, -0.15 to 0.13; K with Ag, -0.30 to 0.45; V with Rb, 3.65 to 7.06; V with Ag, 0.67 to 6.43; Rb with Ag, -0.19 to 0.51.

## Framework F1

Framework F1 was taken from state S1. In its cell of 60 atoms, K, Rb and Ag share sites, which gives 34650 arrangements. With the shared sites taken as alike it has space group C2/c, and 12 symmetry operations map the cell on itself. Symmetry leaves 2976 distinct ones, and all were relaxed.

At 300 K, kT = 0.02585 eV. For F1, the 10 largest terms g exp(−ΔE/kT), with ΔE in eV for the cell of 60 atoms above its lowest ordering, and g the number of arrangements that an ordering stands for:
3 × exp(−0.0000/0.02585) = 3
6 × exp(−0.0332/0.02585) = 1.659
12 × exp(−0.0709/0.02585) = 0.7723
12 × exp(−0.0864/0.02585) = 0.4244
12 × exp(−0.0905/0.02585) = 0.3624
12 × exp(−0.0925/0.02585) = 0.3349
12 × exp(−0.0986/0.02585) = 0.2643
12 × exp(−0.1045/0.02585) = 0.2105
12 × exp(−0.1081/0.02585) = 0.1836
12 × exp(−0.1142/0.02585) = 0.1446
The other 2966 orderings add 0.4203.
Z = 7.776, so F = −kT ln Z = -0.0530 eV for the cell, or -0.88 meV/atom. The mean ΔE is 0.0456 eV, so S = ln Z + ⟨ΔE⟩/kT = 2.051 + 1.764 = 3.815 k for the cell, against ln 34650 = 10.453 k for a random arrangement.

At 900 K, kT = 0.07756 eV. For F1, the 10 largest terms g exp(−ΔE/kT), with ΔE in eV for the cell of 60 atoms above its lowest ordering, and g the number of arrangements that an ordering stands for:
12 × exp(−0.0709/0.07756) = 4.809
12 × exp(−0.0864/0.07756) = 3.939
6 × exp(−0.0332/0.07756) = 3.909
12 × exp(−0.0905/0.07756) = 3.737
12 × exp(−0.0925/0.07756) = 3.64
12 × exp(−0.0986/0.07756) = 3.364
12 × exp(−0.1045/0.07756) = 3.118
3 × exp(−0.0000/0.07756) = 3
12 × exp(−0.1081/0.07756) = 2.979
12 × exp(−0.1142/0.07756) = 2.751
The other 2966 orderings add 25.93.
Z = 61.18, so F = −kT ln Z = -0.3190 eV for the cell, or -5.32 meV/atom. The mean ΔE is 0.1337 eV, so S = ln Z + ⟨ΔE⟩/kT = 4.114 + 1.724 = 5.838 k for the cell, against ln 34650 = 10.453 k for a random arrangement.

The lowest ordering of F1:
C2/c; a 17.168, b 10.440, c 11.236, α 90.0, β 108.3, γ 90.0
K 4e 0.500 0.561 0.250
K 4e 0.500 0.162 0.250
Rb 8f 0.663 0.060 0.917
V 8f 0.392 0.654 0.934
V 8f 0.769 0.164 0.234
V 8f 0.436 0.822 0.402
Ag 8f 0.825 0.853 0.084
O 8f 0.886 0.013 0.997
O 8f 0.764 0.017 0.181
O 8f 0.440 0.967 0.350
O 8f 0.294 0.735 0.890
O 8f 0.372 0.725 0.275
O 8f 0.462 0.751 0.052
O 8f 0.423 0.639 0.810
O 8f 0.734 0.169 0.356
O 8f 0.601 0.825 0.980
Rb has 8 O at 2.85–3.03 Å; K has 6 or 8 O at 2.63–2.95 Å; V has 4 O at 1.64–1.81 Å; Ag has 6 O at 2.35–2.56 Å.
Volume 15.93 Å³/atom. Energy 0.0 meV/atom.

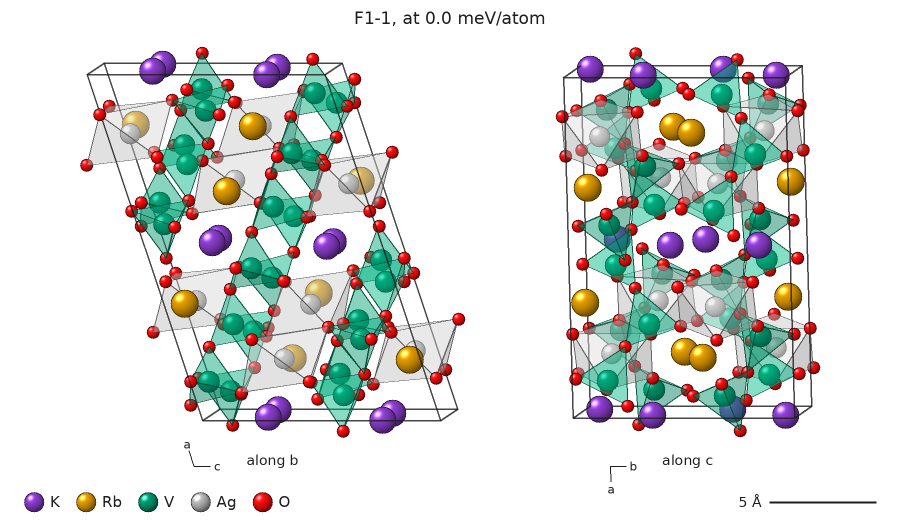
F1-1, at 0.0 meV/atom, seen along b (left) and along c (right), with its conventional cell outlined. Polyhedra are drawn round V and Ag, and the bonds of K and Rb are left out.

The special quasirandom structure of F1, relaxed:
P1; a 10.146, b 10.159, c 11.127, α 73.3, β 74.1, γ 64.4
K 0.652 0.376 0.748
K 0.268 0.378 0.921
K 0.390 0.269 0.421
K 0.690 0.015 0.909
Rb 0.728 0.644 0.073
Rb 0.625 0.749 0.581
Rb 0.009 0.266 0.601
Rb 0.991 0.683 0.398
V 0.090 0.719 0.040
V 0.947 0.591 0.766
V 0.294 0.567 0.601
V 0.070 0.384 0.229
V 0.403 0.067 0.736
V 0.282 0.893 0.454
V 0.573 0.960 0.263
V 0.410 0.734 0.899
V 0.719 0.422 0.384
V 0.573 0.302 0.112
V 0.913 0.278 0.973
V 0.730 0.090 0.547
Ag 0.030 0.894 0.739
Ag 0.353 0.657 0.244
Ag 0.980 0.038 0.261
Ag 0.293 0.013 0.088
O 0.960 0.840 0.954
O 0.816 0.745 0.805
O 0.415 0.417 0.672
O 0.198 0.241 0.169
O 0.050 0.554 0.111
O 0.121 0.620 0.714
O 0.966 0.437 0.902
O 0.265 0.664 0.934
O 0.098 0.794 0.149
O 0.905 0.554 0.650
O 0.892 0.215 0.862
O 0.425 0.776 0.027
O 0.266 0.206 0.674
O 0.137 0.990 0.547
O 0.721 0.819 0.305
O 0.568 0.609 0.848
O 0.372 0.897 0.773
O 0.420 0.973 0.397
O 0.363 0.715 0.551
O 0.572 0.040 0.616
O 0.417 0.101 0.867
O 0.225 0.876 0.333
O 0.269 0.538 0.472
O 0.799 0.104 0.659
O 0.588 0.563 0.316
O 0.430 0.434 0.175
O 0.038 0.143 0.056
O 0.859 0.970 0.459
O 0.663 0.265 0.443
O 0.737 0.345 0.074
O 0.603 0.131 0.228
O 0.890 0.370 0.271
O 0.746 0.468 0.503
O 0.539 0.281 0.983
O 0.539 0.935 0.137
O 0.116 0.391 0.357
Rb has 6 to 8 O at 2.70–3.13 Å; K has 6 or 8 O at 2.59–3.02 Å; V has 4 O at 1.63–1.83 Å; Ag has 3 to 6 O at 2.25–2.73 Å (uncounted ones from 2.74).
Volume 16.27 Å³/atom. Energy +24.6 meV/atom.

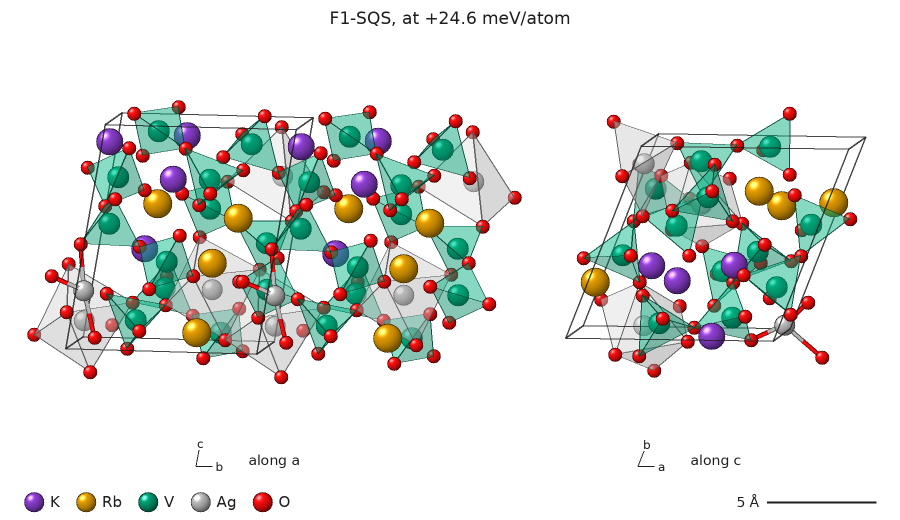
F1-SQS, at +24.6 meV/atom, seen along a (left) and along c (right), with its conventional cell outlined. Polyhedra are drawn round V and Ag where four to nine neighbours enclose it, and the bonds of K and Rb are left out.

## Framework F2

Framework F2 was taken from state S238. In its cell of 60 atoms, K, Rb and Ag share sites, which gives 34650 arrangements. With the shared sites taken as alike it has space group Pnma, and 6 symmetry operations map the cell on itself. 1431 distinct ones were relaxed. A lattice cluster expansion proposed most of them, by importance sampling, but every energy is the potential's own. In 9 the atoms left the framework as they relaxed.

At 300 K, kT = 0.02585 eV. For F2, the 10 largest terms g exp(−ΔE/kT), with ΔE in eV for the cell of 60 atoms above its lowest ordering, and g the number of arrangements that an ordering stands for:
6 × exp(−0.0000/0.02585) = 6
6 × exp(−0.0149/0.02585) = 3.366
60.4 × exp(−0.0787/0.02585) = 2.882
6 × exp(−0.0322/0.02585) = 1.725
6 × exp(−0.0342/0.02585) = 1.598
6 × exp(−0.0353/0.02585) = 1.533
6 × exp(−0.0379/0.02585) = 1.384
6 × exp(−0.0401/0.02585) = 1.273
6 × exp(−0.0453/0.02585) = 1.04
6 × exp(−0.0454/0.02585) = 1.038
The other 1421 orderings add 11.98.
Z = 33.82, so F = −kT ln Z = -0.0910 eV for the cell, or -1.52 meV/atom. The mean ΔE is 0.0611 eV, so S = ln Z + ⟨ΔE⟩/kT = 3.521 + 2.363 = 5.884 k for the cell, against ln 34650 = 10.453 k for a random arrangement.

At 900 K, kT = 0.07756 eV. For F2, the 10 largest terms g exp(−ΔE/kT), with ΔE in eV for the cell of 60 atoms above its lowest ordering, and g the number of arrangements that an ordering stands for:
60.4 × exp(−0.0787/0.07756) = 21.91
60.57 × exp(−0.1526/0.07756) = 8.463
65.06 × exp(−0.1644/0.07756) = 7.811
83.27 × exp(−0.1958/0.07756) = 6.671
18.72 × exp(−0.0802/0.07756) = 6.66
54.79 × exp(−0.1652/0.07756) = 6.512
119.2 × exp(−0.2270/0.07756) = 6.381
63.76 × exp(−0.1786/0.07756) = 6.372
87.49 × exp(−0.2063/0.07756) = 6.117
6 × exp(−0.0000/0.07756) = 6
The other 1421 orderings add 849.
Z = 931.9, so F = −kT ln Z = -0.5303 eV for the cell, or -8.84 meV/atom. The mean ΔE is 0.2225 eV, so S = ln Z + ⟨ΔE⟩/kT = 6.837 + 2.868 = 9.706 k for the cell, against ln 34650 = 10.453 k for a random arrangement.

The lowest ordering of F2:
P1; a 8.458, b 10.591, c 11.833, α 102.8, β 97.2, γ 110.5
K 0.503 0.937 0.339
K 0.612 0.563 0.189
K 0.837 0.293 0.321
K 0.277 0.209 0.149
Rb 0.704 0.262 0.676
Rb 0.967 0.884 0.165
Rb 0.594 0.655 0.818
Rb 0.248 0.310 0.822
V 0.637 0.998 0.067
V 0.275 0.122 0.460
V 0.926 0.079 0.533
V 0.573 0.218 0.956
V 0.302 0.655 0.059
V 0.928 0.787 0.448
V 0.597 0.752 0.540
V 0.253 0.879 0.950
V 0.966 0.316 0.042
V 0.610 0.457 0.462
V 0.275 0.419 0.548
V 0.912 0.548 0.947
Ag 0.907 0.984 0.827
Ag 0.350 0.921 0.664
Ag 0.168 0.605 0.331
Ag 0.044 0.604 0.668
O 0.751 0.189 0.059
O 0.451 0.053 0.004
O 0.768 0.883 0.481
O 0.431 0.319 0.509
O 0.934 0.111 0.677
O 0.476 0.151 0.814
O 0.733 0.022 0.205
O 0.283 0.081 0.318
O 0.795 0.143 0.476
O 0.794 0.614 0.020
O 0.728 0.918 0.978
O 0.787 0.446 0.525
O 0.422 0.849 0.062
O 0.124 0.715 0.994
O 0.496 0.564 0.555
O 0.049 0.977 0.446
O 0.665 0.840 0.682
O 0.254 0.816 0.809
O 0.357 0.668 0.203
O 0.955 0.703 0.320
O 0.419 0.770 0.485
O 0.485 0.323 0.019
O 0.420 0.586 0.990
O 0.394 0.057 0.531
O 0.090 0.489 0.009
O 0.789 0.352 0.942
O 0.146 0.224 0.536
O 0.708 0.645 0.446
O 0.247 0.490 0.680
O 0.858 0.542 0.805
O 0.067 0.370 0.184
O 0.564 0.375 0.319
O 0.154 0.446 0.445
O 0.107 0.951 0.961
O 0.044 0.208 0.971
O 0.051 0.775 0.561
Rb has 7 or 8 O at 2.74–3.22 Å (uncounted ones from 3.30); K has 7 or 8 O at 2.62–3.11 Å; V has 5 O at 1.63–1.99 Å, not counting any longer bonds; Ag has 5 O at 2.29–2.62 Å.
Volume 15.74 Å³/atom. Energy +10.9 meV/atom.

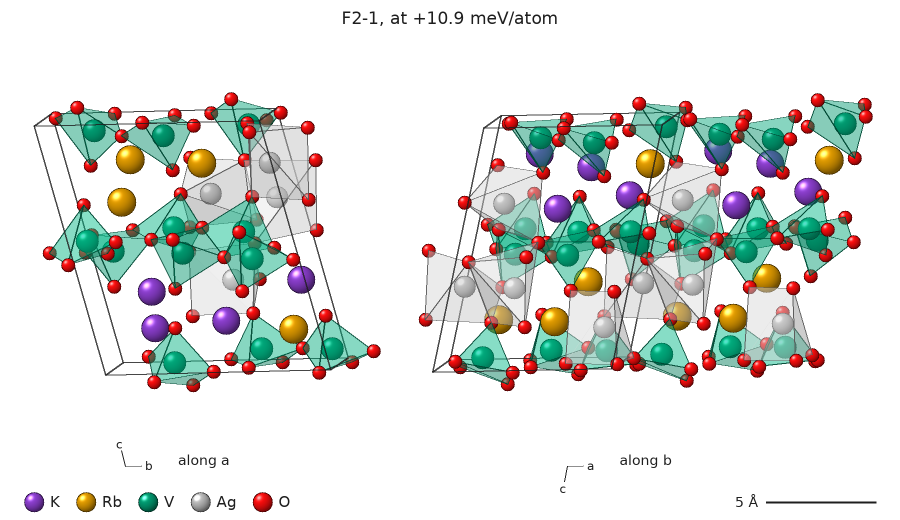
F2-1, at +10.9 meV/atom, seen along a (left) and along b (right), with its conventional cell outlined. Polyhedra are drawn round V and Ag, and the bonds of K and Rb are left out.

The special quasirandom structure of F2, relaxed:
P1; a 8.556, b 10.674, c 11.842, α 102.8, β 97.2, γ 110.8
K 0.509 0.964 0.347
K 0.946 0.877 0.164
K 0.597 0.631 0.834
K 0.939 0.979 0.829
Rb 0.831 0.279 0.350
Rb 0.292 0.231 0.176
Rb 0.365 0.941 0.673
Rb 0.151 0.607 0.323
V 0.639 0.971 0.027
V 0.247 0.127 0.443
V 0.941 0.094 0.562
V 0.591 0.210 0.943
V 0.313 0.648 0.048
V 0.916 0.793 0.456
V 0.599 0.759 0.561
V 0.247 0.869 0.940
V 0.979 0.308 0.036
V 0.585 0.464 0.456
V 0.258 0.419 0.552
V 0.921 0.542 0.948
Ag 0.637 0.540 0.160
Ag 0.671 0.281 0.673
Ag 0.285 0.322 0.845
Ag 0.998 0.597 0.658
O 0.766 0.142 0.992
O 0.461 0.018 0.938
O 0.810 0.901 0.551
O 0.362 0.320 0.441
O 0.032 0.157 0.704
O 0.498 0.217 0.813
O 0.690 0.017 0.173
O 0.246 0.046 0.307
O 0.777 0.140 0.533
O 0.808 0.613 0.022
O 0.756 0.886 0.979
O 0.711 0.412 0.534
O 0.428 0.809 0.995
O 0.131 0.698 0.977
O 0.457 0.563 0.534
O 0.044 0.985 0.462
O 0.609 0.816 0.704
O 0.138 0.820 0.800
O 0.389 0.712 0.192
O 0.871 0.718 0.310
O 0.460 0.801 0.485
O 0.537 0.301 0.050
O 0.411 0.546 0.994
O 0.402 0.118 0.533
O 0.096 0.501 0.041
O 0.810 0.352 0.946
O 0.101 0.225 0.499
O 0.729 0.658 0.493
O 0.308 0.439 0.695
O 0.852 0.520 0.804
O 0.025 0.327 0.180
O 0.602 0.424 0.316
O 0.116 0.487 0.522
O 0.165 0.965 0.020
O 0.104 0.241 0.973
O 0.068 0.753 0.517
Rb has 7 O at 2.71–3.19 Å; K has 6 O at 2.60–3.06 Å; V has 5 O at 1.63–2.01 Å, not counting any longer bonds; Ag has 5 O at 2.33–2.60 Å.
Volume 16.01 Å³/atom. Energy +17.7 meV/atom.

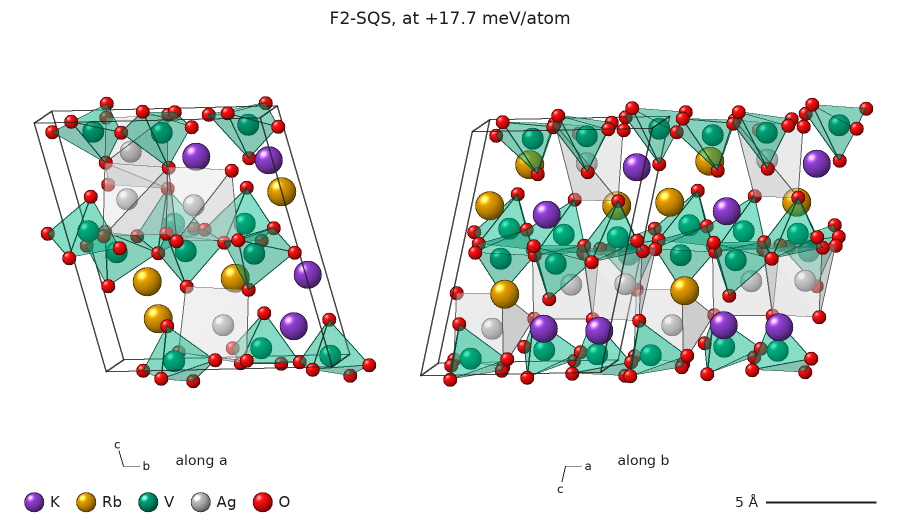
F2-SQS, at +17.7 meV/atom, seen along a (left) and along b (right), with its conventional cell outlined. Polyhedra are drawn round V and Ag, and the bonds of K and Rb are left out.

## Framework F3

Framework F3 was taken from state S284. In its cell of 60 atoms, K, Rb and Ag share sites, which gives 34650 arrangements. With the shared sites taken as alike it has space group P1, and 1 symmetry operations map the cell on itself. 1133 distinct ones were relaxed. A lattice cluster expansion proposed most of them, by importance sampling, but every energy is the potential's own. In 88 the atoms left the framework as they relaxed.

At 300 K, kT = 0.02585 eV. For F3, the 10 largest terms g exp(−ΔE/kT), with ΔE in eV for the cell of 60 atoms above its lowest ordering, and g the number of arrangements that an ordering stands for:
1 × exp(−0.0000/0.02585) = 1
1 × exp(−0.0008/0.02585) = 0.9703
1 × exp(−0.0319/0.02585) = 0.2909
1 × exp(−0.0368/0.02585) = 0.2405
1 × exp(−0.0369/0.02585) = 0.2399
1 × exp(−0.0394/0.02585) = 0.2177
1 × exp(−0.0394/0.02585) = 0.2177
1 × exp(−0.0432/0.02585) = 0.188
1 × exp(−0.0435/0.02585) = 0.1859
1 × exp(−0.0574/0.02585) = 0.1087
The other 1123 orderings add 1.101.
Z = 4.761, so F = −kT ln Z = -0.0403 eV for the cell, or -0.67 meV/atom. The mean ΔE is 0.0359 eV, so S = ln Z + ⟨ΔE⟩/kT = 1.560 + 1.389 = 2.949 k for the cell, against ln 34650 = 10.453 k for a random arrangement.

At 900 K, kT = 0.07756 eV. For F3, the 10 largest terms g exp(−ΔE/kT), with ΔE in eV for the cell of 60 atoms above its lowest ordering, and g the number of arrangements that an ordering stands for:
1 × exp(−0.0000/0.07756) = 1
1 × exp(−0.0008/0.07756) = 0.99
1 × exp(−0.0319/0.07756) = 0.6626
1 × exp(−0.0368/0.07756) = 0.6219
1 × exp(−0.0369/0.07756) = 0.6214
1 × exp(−0.0394/0.07756) = 0.6015
1 × exp(−0.0394/0.07756) = 0.6015
1 × exp(−0.0432/0.07756) = 0.5729
1 × exp(−0.0435/0.07756) = 0.5707
1 × exp(−0.0574/0.07756) = 0.4773
The other 1123 orderings add 28.34.
Z = 35.06, so F = −kT ln Z = -0.2759 eV for the cell, or -4.60 meV/atom. The mean ΔE is 0.1674 eV, so S = ln Z + ⟨ΔE⟩/kT = 3.557 + 2.159 = 5.716 k for the cell, against ln 34650 = 10.453 k for a random arrangement.

The lowest ordering of F3:
P1; a 8.807, b 9.843, c 11.997, α 79.6, β 73.1, γ 76.0
K 0.476 0.471 0.002
K 0.515 0.967 0.532
K 0.671 0.124 0.850
K 0.977 0.964 0.008
Rb 0.368 0.869 0.223
Rb 0.829 0.756 0.677
Rb 0.870 0.347 0.236
Rb 0.295 0.300 0.667
V 0.266 0.705 0.566
V 0.429 0.439 0.306
V 0.612 0.128 0.205
V 0.238 0.207 0.013
V 0.912 0.404 0.919
V 0.072 0.019 0.662
V 0.780 0.220 0.552
V 0.931 0.939 0.308
V 0.116 0.634 0.194
V 0.728 0.716 0.018
V 0.406 0.884 0.904
V 0.586 0.519 0.662
Ag 0.143 0.642 0.855
Ag 0.200 0.182 0.361
Ag 0.691 0.687 0.355
Ag 0.010 0.492 0.486
O 0.393 0.781 0.459
O 0.279 0.801 0.881
O 0.721 0.758 0.147
O 0.314 0.573 0.220
O 0.613 0.083 0.080
O 0.063 0.821 0.204
O 0.595 0.571 0.782
O 0.852 0.799 0.913
O 0.205 0.100 0.564
O 0.035 0.270 0.998
O 0.023 0.487 0.801
O 0.290 0.021 0.995
O 0.307 0.360 0.416
O 0.484 0.053 0.313
O 0.046 0.012 0.355
O 0.379 0.570 0.650
O 0.146 0.638 0.517
O 0.139 0.830 0.665
O 0.921 0.303 0.464
O 0.792 0.328 0.882
O 0.238 0.231 0.145
O 0.817 0.071 0.222
O 0.126 0.598 0.063
O 0.558 0.317 0.205
O 0.053 0.071 0.788
O 0.364 0.292 0.911
O 0.710 0.597 0.552
O 0.529 0.766 0.993
O 0.516 0.950 0.778
O 0.786 0.528 0.019
O 0.814 0.854 0.417
O 0.978 0.559 0.293
O 0.546 0.510 0.353
O 0.873 0.064 0.633
O 0.674 0.178 0.476
O 0.644 0.329 0.661
Rb has 7 or 9 O at 2.75–3.32 Å; K has 6 to 8 O at 2.61–3.05 Å (uncounted ones from 3.14); V has 4 O at 1.62–1.82 Å; Ag has 5 or 6 O at 2.22–2.66 Å.
Volume 15.98 Å³/atom. Energy +11.7 meV/atom.

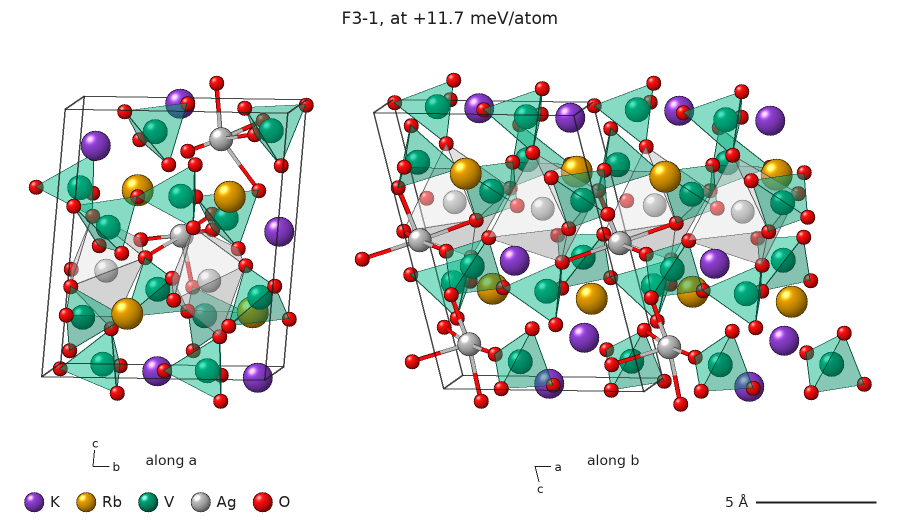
F3-1, at +11.7 meV/atom, seen along a (left) and along b (right), with its conventional cell outlined. Polyhedra are drawn round V and Ag where four to nine neighbours enclose it, and the bonds of K and Rb are left out.

The special quasirandom structure of F3, relaxed:
P1; a 8.942, b 10.026, c 11.640, α 80.1, β 73.5, γ 75.0
K 0.496 0.411 0.028
K 0.381 0.880 0.221
K 0.193 0.203 0.358
K 0.997 0.483 0.543
Rb 0.665 0.117 0.848
Rb 0.968 0.916 0.018
Rb 0.325 0.278 0.672
Rb 0.726 0.690 0.345
V 0.268 0.724 0.550
V 0.445 0.440 0.335
V 0.649 0.128 0.228
V 0.221 0.205 0.005
V 0.907 0.411 0.917
V 0.055 0.022 0.654
V 0.749 0.234 0.536
V 0.959 0.921 0.338
V 0.158 0.614 0.203
V 0.692 0.731 0.981
V 0.378 0.898 0.870
V 0.562 0.532 0.676
Ag 0.498 0.969 0.532
Ag 0.797 0.814 0.663
Ag 0.886 0.332 0.224
Ag 0.178 0.602 0.855
O 0.401 0.809 0.460
O 0.267 0.808 0.843
O 0.707 0.781 0.104
O 0.357 0.565 0.224
O 0.659 0.113 0.088
O 0.062 0.791 0.235
O 0.537 0.545 0.817
O 0.806 0.805 0.862
O 0.203 0.099 0.578
O 0.014 0.304 0.027
O 0.035 0.472 0.797
O 0.248 0.043 0.947
O 0.310 0.369 0.435
O 0.516 0.042 0.316
O 0.091 0.981 0.373
O 0.364 0.588 0.649
O 0.187 0.659 0.470
O 0.107 0.838 0.643
O 0.867 0.311 0.419
O 0.815 0.318 0.873
O 0.275 0.172 0.132
O 0.849 0.056 0.250
O 0.171 0.603 0.060
O 0.590 0.312 0.241
O 0.011 0.052 0.794
O 0.341 0.296 0.909
O 0.693 0.626 0.598
O 0.488 0.796 0.976
O 0.500 0.953 0.743
O 0.754 0.544 0.993
O 0.836 0.861 0.460
O 0.046 0.508 0.287
O 0.543 0.505 0.402
O 0.868 0.095 0.609
O 0.623 0.171 0.495
O 0.638 0.349 0.649
Rb has 6 to 9 O at 2.66–3.30 Å (uncounted ones from 3.26); K has 6 to 8 O at 2.56–3.21 Å; V has 4 O at 1.62–1.85 Å; Ag has 2 to 5 O at 2.21–2.64 Å (uncounted ones from 2.66).
Volume 16.01 Å³/atom. Energy +35.0 meV/atom.

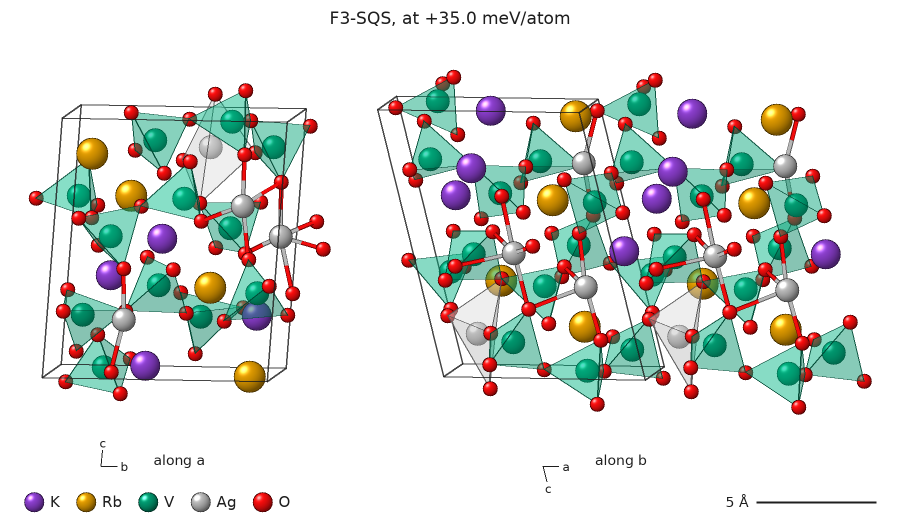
F3-SQS, at +35.0 meV/atom, seen along a (left) and along b (right), with its conventional cell outlined. Polyhedra are drawn round V and Ag where four to nine neighbours enclose it, and the bonds of K and Rb are left out.

## Framework F4

Framework F4 was taken from state S2043. In its cell of 60 atoms, K, Rb and Ag share sites, which gives 34650 arrangements. With the shared sites taken as alike it has space group P1, and 1 symmetry operations map the cell on itself. 1231 distinct ones were relaxed. A lattice cluster expansion proposed most of them, by importance sampling, but every energy is the potential's own. In 376 the atoms left the framework as they relaxed.

At 300 K, kT = 0.02585 eV. For F4, the 10 largest terms g exp(−ΔE/kT), with ΔE in eV for the cell of 60 atoms above its lowest ordering, and g the number of arrangements that an ordering stands for:
1 × exp(−0.0000/0.02585) = 1
1 × exp(−0.0289/0.02585) = 0.3267
1 × exp(−0.0400/0.02585) = 0.2132
1 × exp(−0.0538/0.02585) = 0.125
1 × exp(−0.0642/0.02585) = 0.08346
1 × exp(−0.0692/0.02585) = 0.06884
1 × exp(−0.0716/0.02585) = 0.06273
1 × exp(−0.0732/0.02585) = 0.05892
1 × exp(−0.0748/0.02585) = 0.05535
1 × exp(−0.0766/0.02585) = 0.05174
The other 1221 orderings add 0.4739.
Z = 2.52, so F = −kT ln Z = -0.0239 eV for the cell, or -0.40 meV/atom. The mean ΔE is 0.0437 eV, so S = ln Z + ⟨ΔE⟩/kT = 0.924 + 1.689 = 2.613 k for the cell, against ln 34650 = 10.453 k for a random arrangement.

At 900 K, kT = 0.07756 eV. For F4, the 10 largest terms g exp(−ΔE/kT), with ΔE in eV for the cell of 60 atoms above its lowest ordering, and g the number of arrangements that an ordering stands for:
1 × exp(−0.0000/0.07756) = 1
1 × exp(−0.0289/0.07756) = 0.6887
1 × exp(−0.0400/0.07756) = 0.5974
4.89 × exp(−0.1634/0.07756) = 0.5948
1 × exp(−0.0538/0.07756) = 0.5
1 × exp(−0.0642/0.07756) = 0.437
1 × exp(−0.0692/0.07756) = 0.4098
4.477 × exp(−0.1861/0.07756) = 0.4062
1 × exp(−0.0716/0.07756) = 0.3973
1 × exp(−0.0732/0.07756) = 0.3891
The other 1221 orderings add 26.75.
Z = 32.17, so F = −kT ln Z = -0.2692 eV for the cell, or -4.49 meV/atom. The mean ΔE is 0.2020 eV, so S = ln Z + ⟨ΔE⟩/kT = 3.471 + 2.605 = 6.076 k for the cell, against ln 34650 = 10.453 k for a random arrangement.

The lowest ordering of F4:
P1; a 8.265, b 10.366, c 11.313, α 88.4, β 85.3, γ 86.1
K 0.520 0.014 0.017
K 0.533 0.992 0.647
K 0.456 0.469 0.016
K 0.499 0.493 0.672
Rb 0.470 0.935 0.329
Rb 0.028 0.494 0.344
Rb 0.531 0.484 0.347
Rb 0.992 0.999 0.340
V 0.177 0.216 0.114
V 0.791 0.291 0.109
V 0.738 0.260 0.831
V 0.225 0.246 0.829
V 0.275 0.256 0.543
V 0.863 0.238 0.549
V 0.782 0.778 0.125
V 0.252 0.791 0.843
V 0.192 0.725 0.126
V 0.226 0.760 0.560
V 0.815 0.733 0.550
V 0.762 0.702 0.837
Ag 0.954 0.011 0.991
Ag 0.045 0.484 0.676
Ag 0.973 0.995 0.695
Ag 0.020 0.501 0.998
O 0.076 0.881 0.850
O 0.770 0.929 0.171
O 0.800 0.089 0.564
O 0.747 0.101 0.849
O 0.270 0.140 0.218
O 0.220 0.921 0.552
O 0.801 0.344 0.956
O 0.078 0.214 0.506
O 0.178 0.376 0.129
O 0.615 0.231 0.141
O 0.039 0.203 0.819
O 0.780 0.314 0.439
O 0.543 0.303 0.837
O 0.812 0.326 0.684
O 0.419 0.198 0.450
O 0.966 0.173 0.128
O 0.278 0.175 0.971
O 0.327 0.198 0.687
O 0.267 0.419 0.539
O 0.291 0.622 0.210
O 0.737 0.594 0.532
O 0.802 0.423 0.184
O 0.608 0.612 0.848
O 0.214 0.406 0.837
O 0.753 0.798 0.968
O 0.256 0.685 0.972
O 0.932 0.605 0.831
O 0.275 0.703 0.707
O 0.633 0.704 0.193
O 0.372 0.706 0.465
O 0.399 0.888 0.844
O 0.228 0.874 0.155
O 0.034 0.703 0.523
O 0.744 0.841 0.456
O 0.977 0.696 0.152
O 0.762 0.795 0.698
Rb has 8 or 9 O at 2.83–3.40 Å; K has 6 to 8 O at 2.59–3.08 Å (uncounted ones from 3.18); V has 4 O at 1.62–1.85 Å; Ag has 4 or 5 O at 2.24–2.71 Å (uncounted ones from 2.79).
Volume 16.06 Å³/atom. Energy +35.0 meV/atom.

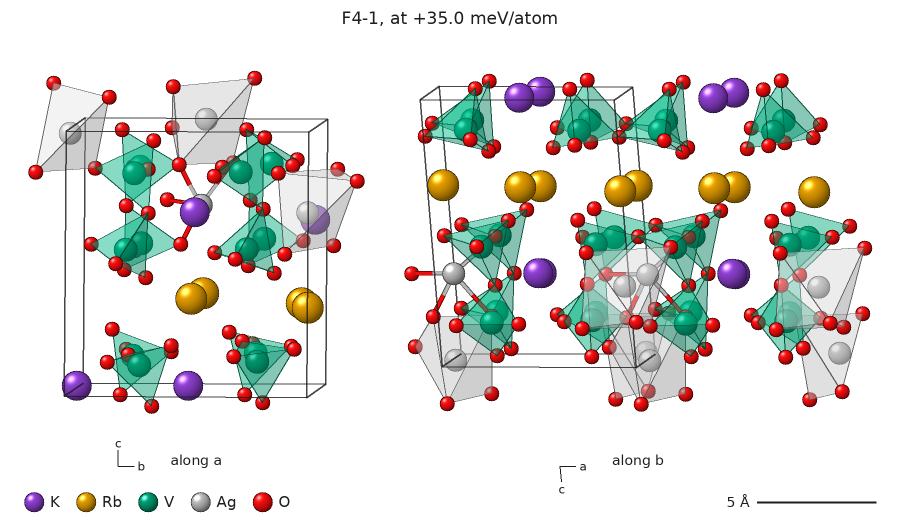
F4-1, at +35.0 meV/atom, seen along a (left) and along b (right), with its conventional cell outlined. Polyhedra are drawn round V and Ag where four to nine neighbours enclose it, and the bonds of K and Rb are left out.

The special quasirandom structure of F4, relaxed:
P1; a 8.176, b 10.980, c 11.077, α 91.8, β 102.3, γ 92.5
K 0.465 0.979 0.962
K 0.055 0.507 0.362
K 0.019 0.006 0.314
K 0.530 0.515 0.354
Rb 0.987 0.980 0.963
Rb 0.449 0.506 0.982
Rb 0.821 0.465 0.687
Rb 0.975 0.483 0.007
V 0.159 0.739 0.851
V 0.732 0.721 0.876
V 0.706 0.748 0.174
V 0.250 0.751 0.171
V 0.322 0.785 0.472
V 0.898 0.778 0.465
V 0.706 0.220 0.879
V 0.278 0.219 0.159
V 0.139 0.247 0.860
V 0.305 0.250 0.456
V 0.864 0.251 0.454
V 0.713 0.260 0.174
Ag 0.552 0.998 0.331
Ag 0.301 0.026 0.658
Ag 0.355 0.514 0.665
Ag 0.669 0.013 0.615
O 0.092 0.156 0.153
O 0.588 0.123 0.777
O 0.784 0.900 0.469
O 0.711 0.897 0.168
O 0.186 0.859 0.772
O 0.369 0.108 0.472
O 0.740 0.675 0.034
O 0.113 0.830 0.477
O 0.226 0.614 0.795
O 0.675 0.861 0.857
O 0.074 0.821 0.161
O 0.874 0.681 0.568
O 0.513 0.699 0.181
O 0.836 0.697 0.315
O 0.457 0.858 0.584
O 0.942 0.705 0.858
O 0.271 0.774 0.007
O 0.360 0.825 0.325
O 0.332 0.634 0.484
O 0.158 0.356 0.765
O 0.810 0.394 0.449
O 0.604 0.622 0.783
O 0.547 0.341 0.170
O 0.203 0.606 0.190
O 0.693 0.170 0.030
O 0.241 0.302 0.014
O 0.871 0.360 0.185
O 0.319 0.305 0.309
O 0.645 0.361 0.863
O 0.419 0.349 0.559
O 0.400 0.103 0.158
O 0.216 0.118 0.823
O 0.086 0.247 0.459
O 0.817 0.190 0.576
O 0.921 0.222 0.867
O 0.755 0.169 0.312
Rb has 7 or 8 O at 2.69–3.34 Å (uncounted ones from 3.37); K has 6 to 8 O at 2.60–3.24 Å (uncounted ones from 3.17); V has 4 O at 1.62–1.90 Å; Ag has 4 to 6 O at 2.25–2.68 Å (uncounted ones from 2.73).
Volume 16.16 Å³/atom. Energy +51.8 meV/atom.

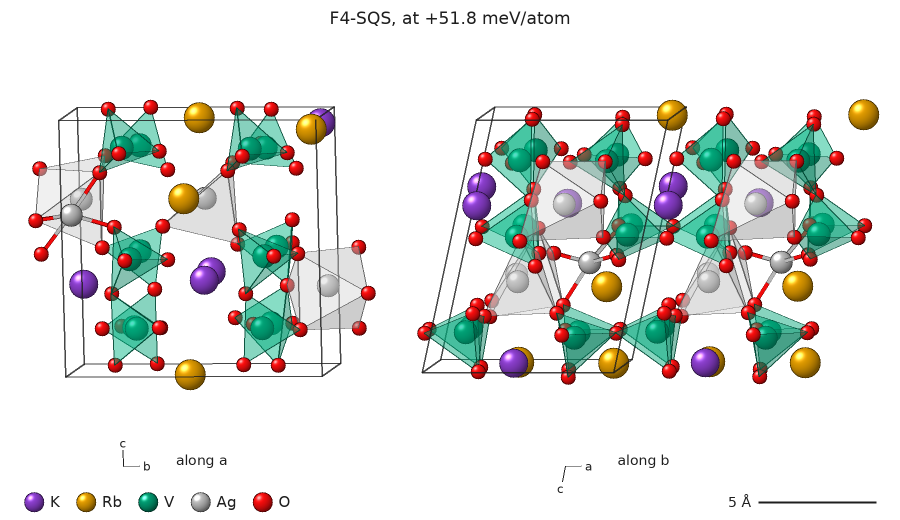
F4-SQS, at +51.8 meV/atom, seen along a (left) and along b (right), with its conventional cell outlined. Polyhedra are drawn round V and Ag where four to nine neighbours enclose it, and the bonds of K and Rb are left out.

## Competing phases

381 phases of these elements were relaxed in the same potential. They are known or predicted structures, some with an element swapped. The lowest mixture of them with the composition KRbV3AgO9, by shares of the atoms, with formation energies in eV per atom:
0.3333 of RbVO3 (Pbcm), -2.4176
0.6667 of KV2AgO6 (C2/c), -2.0596
The mixture's formation energy is -2.1789 and that of the lowest state of KRbV3AgO9 is -2.1748 eV per atom, so the crystal lies 4.1 meV/atom above the mixture at 0 K, without zero-point energy. At 0 K in this potential, KRbV3AgO9 is unstable against decomposition into RbVO3 and KV2AgO6. A competing phase that the list lacks would raise that height.

Other phases, with the space group that each started in, its formation energy in eV per atom and its height in meV per atom above that mixture's plane, which isn't unique, as the mixture has fewer phases than elements:
KVO3 (Pbcm) -2.411, 0
RbV3O8 (P21/m) -2.374, 0
Ag (Fm-3m) 0.000, 0
Ag (P63/mmc) 0.001, +2
Rb3V5O14 (P31m) -2.392, +2
Ag (P63/mmc) 0.004, +4
KV3O8 (P21/m) -2.366, +6
K3V5O14 (P31m) -2.383, +7
KVO3 (Pnma) -2.403, +8
KVO3 (C2/c) -2.403, +9
VAgO3 (Cm) -1.697, +10
K2V8O21 (C2/m) -2.352, +14
RbVO3 (C2/c) -2.403, +15
Rb2V3O8 (P4bm) -2.447, +17
KV3O8 (Cmcm) -2.352, +20
K2V3O8 (P4bm) -2.439, +21
V4Ag2O11 (C2/m) -1.948, +22
V12Ag5O32 (Cm) -2.012, +23
V18Ag7O48 (P1) -2.025, +24
V3AgO8 (P21/m) -2.053, +26
VAgO3 (C2/c) -1.681, +26
RbVO3 (Pnma) -2.388, +29
VAgO3 (C2/c) -1.677, +31
Rb2V3O8 (P4bm) -2.432, +33
VAg3O4 (C2/c) -1.117, +34
KV4O10 (Cmcm) -2.387, +35
RbV4O10 (C2/m) -2.389, +35
Rb2V5O13 (I4mm) -2.387, +35
KV4Ag11O16 (Pbca) -1.224, +38
V6AgO15 (Cm) -2.194, +42
KV2O5 (Pmmn) -2.446, +44
K2V5O13 (I4mm) -2.370, +49
K5V3O10 (P41212) -2.388, +50
VAg3O4 (I-42m) -1.100, +51
V4AgO10 (Cm) -2.130, +57
RbV2O5 (Pmmn) -2.437, +57
V2O5 (Pmmn) -2.286, +58
Rb5V3O10 (P41212) -2.387, +60
V2O5 (P21/m) -2.279, +65
KV3O7 (C2/m) -2.456, +70
K2Rb2V2O7 (C2/m) -2.377, +76
KRb3V2O7 (C2/m) -2.377, +79
V4Ag3O12 (P1) -1.717, +80
V3O7 (C2/c) -2.346, +81
K4V2O7 (C2/m) -2.366, +82
VAg4O4 (I-4) -0.942, +82
Rb4V2O7 (C2/m) -2.366, +92
V3O7 (I4/mmm) -2.333, +93
RbV3O8 (C2/m) -2.281, +93
KV3O8 (C2/m) -2.277, +95
RbV3O8 (P-3m1) -2.278, +96
V3O7 (Pmmn) -2.328, +99
KV2O5 (Cmcm) -2.390, +100
V2O5 (Pnma) -2.242, +101
V4O9 (Pnma) -2.368, +103
K3V3O8 (P-3m1) -2.430, +105
RbV2O5 (Cmcm) -2.387, +107
V2AgO6 (P-1) -1.788, +109
Ag3O (P-31m) -0.056, +113
VAg2O4 (Pnma) -1.198, +118
V6O13 (P21/c) -2.398, +121
V6O13 (C2/m) -2.395, +123
V3AgO8 (C2/m) -1.952, +127
Rb3V3O8 (P-3m1) -2.414, +128
V5O12 (P1) -2.262, +130
V6O13 (Fmmm) -2.383, +135
Rb2V4O9 (P42/m) -2.469, +146
V5O12 (P21/c) -2.242, +150
V5O12 (C2) -2.238, +154
VO3 (C2/m) -1.978, +156
Ag2O (Pn-3m) -0.055, +170
Ag2O (Cmce) -0.055, +170
VO2 (P21/c) -2.441, +180
K3VO4 (Pnma) -2.291, +181
V5O12 (C2) -2.209, +184
K5RbV2O8 (P1) -2.287, +186
VO2 (P42/mnm) -2.433, +188
Ag2O (Ibam) -0.036, +188
K3Rb3V2O8 (P1) -2.286, +191
K2RbVO4 (P21/m) -2.282, +193
KRb2VO4 (P21) -2.282, +197
K3VO4 (P213) -2.274, +197
V2Ag2O7 (C2/c) -1.413, +201
Rb3VO4 (Pnma) -2.280, +203
V2Ag2O7 (Fdd2) -1.407, +206
K2V2O5 (C2/m) -2.397, +208
V2Ag2O7 (P-1) -1.401, +213
KRb2VO4 (Pmmn) -2.265, +214
K3V14O28 (I4/m) -2.466, +215
KV4O8 (I4/m) -2.468, +222
RbV4O8 (I4/m) -2.467, +226
RbV4O8 (C2/m) -2.467, +226
K3VO4 (Pmn21) -2.244, +228
V9O17 (P-1) -2.468, +228
V9O17 (P-1) -2.467, +229
V8O15 (P-1) -2.473, +233
V2Ag3O8 (P-1) -1.183, +235
V2Ag3O8 (P21/c) -1.183, +235
V7O13 (P-1) -2.475, +243
V6O11 (P-1) -2.483, +252
V6O11 (P-1) -2.482, +254
K3VO4 (I-42m) -2.208, +263
V5O9 (P-1) -2.494, +266
V5O9 (P-1) -2.494, +266
Rb3VO4 (Pmn21) -2.216, +267
Ag2O (P-3m1) 0.062, +287
KV6O11 (P63/mmc) -2.487, +292
V4O7 (P-1) -2.504, +294
Ag4O3 (I41/amd) 0.021, +310
V6O11 (Cmcm) -2.424, +311
K2VO3 (Cmcm) -2.273, +324
KV4O8 (C2/m) -2.367, +324
Ag4O3 (P4/mmm) 0.040, +330
KV2O4 (Pmmn) -2.417, +333
AgO (P21/c) 0.000, +338
AgO (I41/a) 0.003, +340
V3O5 (P21/c) -2.520, +344
V3O5 (C2/c) -2.520, +344
V3O5 (C2/c) -2.520, +345
KAg12 (I4/mmm) 0.076, +347
RbV2O4 (Pmmn) -2.403, +351
Rb2VO3 (Cmcm) -2.246, +360
KV2O4 (P-1) -2.388, +362
KAg3O2 (Ibam) -0.439, +373
AgO (C2/c) 0.040, +377
AgO (Cccm) 0.040, +377
KV2O4 (Pnma) -2.350, +400
RbAg3O2 (Ibam) -0.398, +419
K2Ag17 (R-3m) 0.072, +442
Rb2Ag17 (R-3m) 0.092, +466
V5O8 (C2/m) -2.442, +478
Ag3O4 (P21/c) 0.097, +483
V2O3 (C2/c) -2.523, +487
V2O3 (Ia-3) -2.516, +494
KAgO2 (Pmmm) -0.695, +522
KAgO2 (C2/m) -0.686, +531
KAgO2 (P21/c) -0.686, +532
KAgO2 (Cmcm) -0.683, +534
Ag2O3 (Fdd2) 0.132, +537
KAgO (I4/mmm) -0.844, +554
RbAgO2 (Cmcm) -0.670, +555
RbAgO2 (Pmmm) -0.663, +562
KV10O15 (Cmce) -2.459, +571
RbV10O15 (Cmce) -2.460, +572
V2O3 (C2/m) -2.439, +572
RbAgO2 (C2/c) -0.652, +573
RbAgO (I4/mmm) -0.824, +585
K4Ag3O6 (C2/m) -0.780, +614
KVO2 (P63/mmc) -2.218, +628
KVO2 (R-3m) -2.217, +628
K3Ag2O4 (Cmcm) -0.829, +644
KAg5 (P6/mmm) 0.063, +649
KRbAg10 (Pmmm) 0.078, +667
O2 (C2/m) 0.000, +675
O2 (P41212) 0.003, +678
Rb3Ag2O4 (Amm2) -0.802, +681
RbAg5 (P6/mmm) 0.093, +684
KO2 (Immm) -0.906, +717
K7Ag3O8 (P1) -0.951, +718
RbO2 (I4/mmm) -0.915, +718
KO2 (C2/m) -0.903, +720
KO2 (I4/mmm) -0.903, +720
KRbO4 (C2/m) -0.908, +720
RbO2 (P21/m) -0.912, +721
RbO2 (I4/mmm) -0.912, +721
KO2 (P21/c) -0.894, +729
K3RbO8 (I4/mmm) -0.887, +738
KV13O18 (R3) -2.397, +739
RbV13O18 (R-3) -2.397, +739
KRbO6 (C2/m) -0.648, +742
RbO8 (P1) -0.241, +753
KO8 (P1) -0.233, +758
KO4 (Immm) -0.486, +758
KO3 (I4/mcm) -0.628, +758
RbO2 (Cmmm) -0.875, +758
KRb3O8 (I-42m) -0.870, +761
RbO3 (P21/c) -0.631, +763
K2O9 (P21/c) -0.427, +765
RbO8 (C2) -0.226, +768
RbO8 (Cm) -0.226, +769
KO3 (Imm2) -0.613, +773
Rb2O9 (P21/c) -0.422, +775
KO8 (Cm) -0.214, +777
KRb2O6 (Immm) -0.851, +779
K3AgO3 (P21/c) -1.016, +781
RbO4 (P21/c) -0.461, +789
KO8 (C2) -0.200, +791
K3RbO6 (R-3c) -1.014, +801
V3O4 (Fd-3m) -2.373, +804
V3O4 (Pbcm) -2.364, +813
K2O3 (I-43d) -0.999, +814
KRb3O6 (R-3c) -1.007, +815
Rb2O3 (I-42d) -1.010, +815
Rb2O3 (R3c) -1.007, +818
Rb3AgO3 (P-1) -0.974, +836
Rb2O3 (I-43d) -0.988, +837
K2Ag7 (R-3m) 0.069, +851
KO (Cmce) -1.216, +881
KO (Immm) -1.215, +882
K2RbO4 (Cc) -1.008, +891
KRb2O4 (Cc) -1.002, +901
KO (P-62m) -1.196, +901
KRbO2 (C2/c) -1.184, +921
K3AgO2 (P212121) -1.056, +928
RbO (Immm) -1.172, +940
RbO (Cmce) -1.169, +944
K3AgO2 (Ibam) -1.034, +951
K2RbAgO2 (Pnnm) -1.036, +954
RbO (P-62m) -1.146, +966
K2RbAg9 (R-3m) 0.091, +974
Rb3AgO2 (P212121) -1.020, +980
Rb3AgO2 (P21/c) -1.015, +985
KAg3 (R-3m) 0.149, +1029
RbAg3 (R-3m) 0.146, +1033
Rb3AgO2 (Ibam) -0.964, +1036
K3Ag7 (Cmmm) 0.129, +1184
KRb2Ag7 (Cmmm) 0.125, +1187
Rb3Ag7 (Cmmm) 0.128, +1193
KAg2 (P63/mmc) 0.081, +1254
KAg2 (Fd-3m) 0.096, +1269
K3RbAg8 (R3m) 0.118, +1293
RbAg2 (I4/mcm) 0.153, +1336
K2O (Fm-3m) -1.182, +1389
K2O (Pbca) -1.182, +1389
K2O (Immm) -1.182, +1389
K3RbO2 (P-4m2) -1.151, +1425
KRbO (Pnma) -1.134, +1448
KRbO (R-3m) -1.132, +1449
KRb6O4 (P63mc) -1.050, +1452
VO (Pm-3m) -2.126, +1468
KRb3O2 (C2/m) -1.109, +1478
K5RbO3 (C2/m) -1.089, +1485
KRb5O3 (P2/m) -1.100, +1488
K2Rb5O4 (C2/m) -1.002, +1497
Rb2O (Fm-3m) -1.090, +1502
Rb2O (Pnnm) -1.090, +1502
Rb2O (R-3m) -1.090, +1502
K2Ag3 (Immm) 0.098, +1505
K2Ag3 (Cmce) 0.103, +1511
Rb2O (Pnma) -1.078, +1513
KRbAg3 (Imm2) 0.112, +1526
K5Rb7O6 (Amm2) -1.055, +1528
Rb2Ag3 (Immm) 0.120, +1540
K3AgO (Pm-3m) -0.632, +1615
K7Ag3O2 (Cmmm) -0.499, +1666
Rb3AgO (P63/mmc) -0.581, +1683
K5Ag6 (Cmmm) 0.159, +1759
K6Ag7 (R-3m) 0.140, +1764
K3Rb2O2 (C2/m) -0.914, +1801
Rb5O2 (C2/c) -0.874, +1854
K7RbO3 (P3m1) -0.887, +1859
Rb6AgO2 (C2/m) -0.646, +1870
KAg (R-3m) 0.138, +1897
KRb7O3 (Cm) -0.861, +1902
KRbAg2 (Cmcm) 0.140, +1907
RbAg (R-3m) 0.140, +1915
K9Ag3O2 (P-3m1) -0.421, +1938
K4AgO (Cmcm) -0.512, +1946
K3O (P-1) -0.850, +1958
K2RbO (P-1) -0.837, +1979
K3O (P63/mcm) -0.826, +1982
Rb9Ag3O2 (P-3m1) -0.389, +1989
K5RbO2 (Amm2) -0.822, +1990
Rb4AgO (Cmcm) -0.482, +1997
K3Rb3O2 (Pm) -0.814, +2006
KRb2O (Ama2) -0.810, +2014
KRb5O2 (Amm2) -0.805, +2022
Rb3O (P63/mcm) -0.801, +2030
K5Ag4 (C2/m) 0.138, +2093
K6Ag2O (Fm-3m) -0.302, +2119
K6RbO2 (Ibam) -0.723, +2168
K4Rb3O2 (C2/c) -0.726, +2172
K3Rb4O2 (C2/c) -0.716, +2185
K5AgO (C2/c) -0.412, +2198
K3Ag2 (Immm) 0.132, +2244
Rb5AgO (C2/c) -0.387, +2245
K3RbO (P-1) -0.651, +2305
K7RbO2 (Cmmm) -0.636, +2317
K2Rb2O (Pbam) -0.644, +2318
Rb4O (P2/c) -0.648, +2327
KRb3O (Pmma) -0.633, +2336
K9O2 (P21/m) -0.622, +2380
K8Ag2O (C2/m) -0.238, +2382
K8RbO2 (C2/m) -0.602, +2403
K7Rb2O2 (C2/m) -0.589, +2418
Rb9O2 (P21/m) -0.596, +2431
KRb8O2 (C2/m) -0.584, +2441
K2Ag (P-1) 0.095, +2441
K3RbAg2 (C2/m) 0.098, +2449
KRbAg (C2/m) 0.099, +2455
KRb3Ag2 (C2/m) 0.102, +2464
KRb4O (I4/m) -0.542, +2523
K3Rb2O (Cmcm) -0.530, +2526
K5Rb5O2 (C2/m) -0.524, +2534
K6O (P63/m) -0.488, +2624
K5Ag2 (C2/c) 0.118, +2631
Rb16O3 (F222) -0.444, +2652
K5RbO (Immm) -0.464, +2653
K4Rb2O (I4/mmm) -0.468, +2654
Rb6O (P63/m) -0.467, +2672
K13O2 (P-1) -0.443, +2696
KRb5O (C2/c) -0.434, +2700
Rb13O2 (P-1) -0.420, +2747
Rb19O3 (Fm-3c) -0.409, +2749
K7O (P-6m2) -0.414, +2749
K4Rb3O (Imm2) -0.404, +2771
KRb6O (C2/c) -0.400, +2786
Rb7O (P-6m2) -0.402, +2789
K3Rb4O (Pmmn) -0.378, +2800
K6Rb2O (C2/m) -0.349, +2861
K2Rb6O (I4/mmm) -0.341, +2882
K (Fm-3m) 0.000, +3519
K (P63/mmc) 0.001, +3520
K (R-3m) 0.001, +3520
K (Im-3m) 0.003, +3522
Rb (Fm-3m) 0.000, +3550
Rb (I4/mmm) 0.000, +3550
Rb (Im-3m) 0.001, +3550
Rb (P-1) 0.001, +3551
V8O (P42/mnm) -0.535, +5329
V (Im-3m) 0.000, +6513
V (Fm-3m) 0.234, +6748
V (P63/mmc) 0.262, +6776

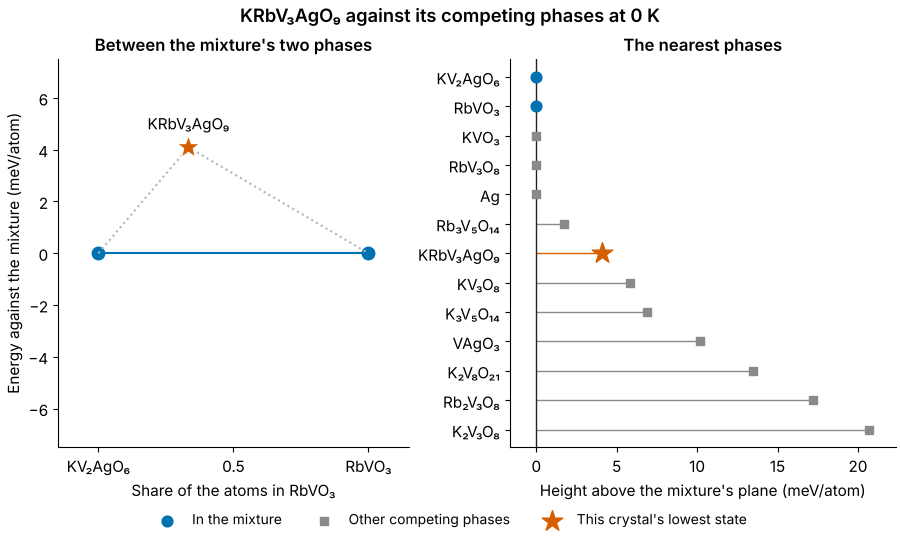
At 0 K the lowest state of KRbV3AgO9 lies 4.1 meV/atom above the lowest mixture of the competing phases that were tried, which by shares of the atoms is 67% KV2AgO6 and 33% RbVO3. On the right, the lowest form of each nearby phase is set against a plane through the mixture's energies. With fewer phases than elements that plane isn't unique, so the other phases' heights depend on its choice.

## The polymorphs against temperature

A polymorph is one ordered structure, or one framework with all its orderings, and states of nearly the same structure count as one. Its free energy is its static energy, with the free energy of its own orderings if it has any, plus harmonic vibrations, which for a framework are interpolated between those of up to three orderings. The symmetry copies of a framework's lowest ordering don't count as entropy in it, though some may remain where its symmetry wasn't found. Polymorphs don't mix: at each temperature the crystal takes the one of lowest free energy. The harmonic estimate flatters floppy frameworks, above all when hot, and knows nothing of melting. Orderings are worked out for only a few frameworks at most, so any other polymorph has no entropy of mixing, and its free energy is an upper bound.

In this potential, at 100, 200, 300, 450, 600, 750 and 900 K KRbV3AgO9 is within 5 meV/atom of KV2AgO6 and RbVO3, which is taken as too close to call. The products are the lowest mixture of the competing phases at each temperature, as ordered harmonic solids or ideal gases at 1 bar. There are no liquids, so a temperature at which a gas appears is rough. They form no solid solutions, which flatters a hot crystal. Nothing here says how fast it would split.

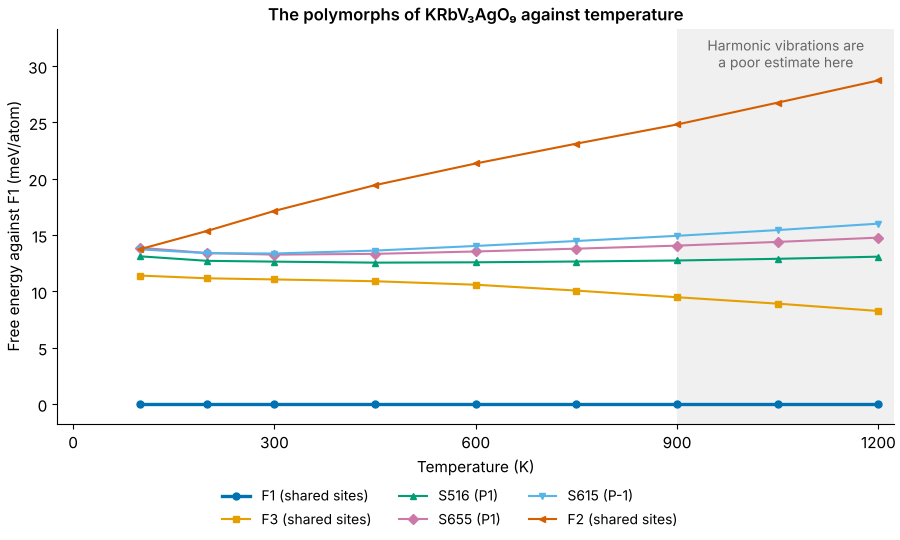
The free energies of the 6 polymorphs that come nearest to the lowest at some temperature up to 900 K, each with harmonic vibrations and any orderings of its own. The lowest is F1 from 100 to 900 K. The next is F3 at 300 K, 11.1 meV/atom higher, and F3 at 900 K, 9.5 meV/atom higher.

